# Powder patterns and thermal motion: BaSr2Br3Cl3, polymorph F1

DFT here is VASP in r²SCAN+rVV10.

The nominal charges in BaSr2Br3Cl3 are Ba +2, Sr +2, Br -1 and Cl -1.

The phonons here are calculated in the learned interatomic potential that was used for the structure search.

A powder pattern is how a laboratory would recognise the phase. The lines' places follow from the cell by Bragg's law, λ = 2d sin θ, and their strengths from the structure factor F = Σ f·exp(−2π² g·U·g)·exp(2πi g·r), summed over the atoms. Here g is the reciprocal vector of length 1/d, r an atom's place, U its tensor of mean square displacements, and f its scattering strength. For X-rays f starts at the atomic number and falls with sin θ/λ, and for neutrons it's a fixed length, which doesn't grow with the atomic number. Both come from standard tables for neutral, natural atoms. The wavelength is set to λ = 1.5406 Å (copper Kα₁) throughout.

Polymorph F1 is an ensemble of orderings. Patterns were simulated for ordering F1-22 (P1, 36 atoms) and ordering F1-1 (P-1, 36 atoms), which stand for 92% and 8% of its weight at 300 K, each for itself and for any uncalculated orderings that are assigned to it. The drawn pattern is their sum with those weights. Each is a periodic ordering, so disorder within a crystal isn't included.

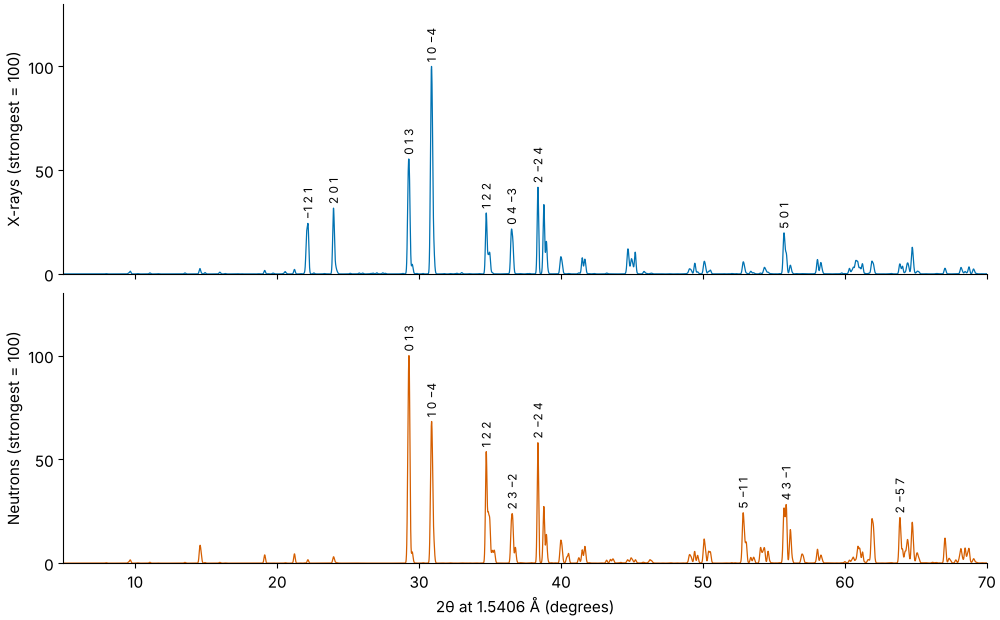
The calculated powder pattern of ordering F1-22 and ordering F1-1, added by their weights as separate crystallites, for X-rays (top) and neutrons (bottom). Lines are given a full width of 0.12°, and some strong peaks are labelled, in the conventional cell of ordering F1-22, by the reflection that adds the most at their top.

## Ordering F1-22

DFT's static cell, in P1, has a = 9.198, b = 10.329 and c = 12.231 Å, with α = 110.1°, β = 100.2° and γ = 102.8°. The thermal strain comes from the learned potential's phonons in twelve strained cells. To first order it is the elastic compliance times Σ E·γ/V, where E is a mode's energy with its zero-point part, γ its Grüneisen tensor and V the volume. At 300 K that gives 0.90%, 0.57% and 0.90% along a, b and c. The cell then has a = 9.280, b = 10.388 and c = 12.340 Å, with α = 110.2°, β = 100.2° and γ = 102.9°, which is 2.3% larger in volume. The fractional coordinates are left as DFT's.

### Thermal motion

An atom of mass m has U = Σ E·e·e*/(m·ω²), averaged over the mesh's wave vectors and summed over the branches, where E is a mode's energy with its zero-point part and e the atom's part of its eigenvector. These come from the learned potential's harmonic phonons, on a mesh of 8×8×6. A finite mesh misses a little of the longest waves' motion. At 300 K the distinct sites have the following, in Å², with B = 8π²U for the mean.

| Element and Wyckoff letter | x | y | z | Least U | Middle | Greatest | Mean U | B |
| --- | --- | --- | --- | --- | --- | --- | --- | --- |
| Cl a | 0.6792 | 0.5718 | 0.3321 | 0.0132 | 0.0149 | 0.0162 | 0.0147 | 1.16 |
| Cl a | 0.1953 | 0.0587 | 0.0560 | 0.0132 | 0.0145 | 0.0161 | 0.0146 | 1.15 |
| Cl a | 0.1382 | 0.9415 | 0.2781 | 0.0132 | 0.0148 | 0.0153 | 0.0145 | 1.14 |
| Cl a | 0.6527 | 0.4399 | 0.0091 | 0.0127 | 0.0146 | 0.0150 | 0.0141 | 1.11 |
| Cl a | 0.3397 | 0.5746 | 0.9833 | 0.0139 | 0.0145 | 0.0164 | 0.0150 | 1.18 |
| Cl a | 0.8729 | 0.0646 | 0.7212 | 0.0134 | 0.0142 | 0.0159 | 0.0145 | 1.14 |
| Cl a | 0.8002 | 0.9282 | 0.9459 | 0.0140 | 0.0145 | 0.0163 | 0.0149 | 1.18 |
| Cl a | 0.3258 | 0.4272 | 0.6843 | 0.0139 | 0.0142 | 0.0160 | 0.0147 | 1.16 |
| Cl a | 0.0053 | 0.5642 | 0.6542 | 0.0132 | 0.0146 | 0.0156 | 0.0145 | 1.14 |
| Cl a | 0.5390 | 0.0689 | 0.3912 | 0.0144 | 0.0145 | 0.0153 | 0.0147 | 1.16 |
| Cl a | 0.4673 | 0.9365 | 0.6009 | 0.0124 | 0.0143 | 0.0157 | 0.0141 | 1.12 |
| Cl a | 0.9853 | 0.4200 | 0.3428 | 0.0135 | 0.0143 | 0.0178 | 0.0152 | 1.20 |
| Br a | 0.6215 | 0.1685 | 0.1525 | 0.0151 | 0.0162 | 0.0171 | 0.0161 | 1.27 |
| Br a | 0.3312 | 0.6771 | 0.2956 | 0.0133 | 0.0166 | 0.0176 | 0.0159 | 1.25 |
| Br a | 0.0049 | 0.3263 | 0.0311 | 0.0134 | 0.0146 | 0.0227 | 0.0169 | 1.33 |
| Br a | 0.7101 | 0.8334 | 0.1871 | 0.0153 | 0.0160 | 0.0193 | 0.0168 | 1.33 |
| Br a | 0.2797 | 0.1655 | 0.8120 | 0.0143 | 0.0167 | 0.0175 | 0.0161 | 1.27 |
| Br a | 0.9894 | 0.6676 | 0.9593 | 0.0147 | 0.0163 | 0.0210 | 0.0173 | 1.37 |
| Br a | 0.6777 | 0.3336 | 0.7004 | 0.0150 | 0.0161 | 0.0195 | 0.0169 | 1.33 |
| Br a | 0.3749 | 0.8300 | 0.8515 | 0.0139 | 0.0162 | 0.0201 | 0.0167 | 1.32 |
| Br a | 0.9573 | 0.1686 | 0.4832 | 0.0148 | 0.0186 | 0.0192 | 0.0176 | 1.39 |
| Br a | 0.6649 | 0.6729 | 0.6375 | 0.0149 | 0.0164 | 0.0202 | 0.0172 | 1.36 |
| Br a | 0.3457 | 0.3259 | 0.3729 | 0.0137 | 0.0157 | 0.0214 | 0.0169 | 1.34 |
| Br a | 0.0477 | 0.8349 | 0.5207 | 0.0152 | 0.0156 | 0.0171 | 0.0160 | 1.26 |
| Sr a | 0.7029 | 0.8823 | 0.4653 | 0.0128 | 0.0153 | 0.0187 | 0.0156 | 1.23 |
| Sr a | 0.3045 | 0.1249 | 0.5347 | 0.0133 | 0.0144 | 0.0184 | 0.0154 | 1.21 |
| Sr a | 0.3664 | 0.8804 | 0.1331 | 0.0132 | 0.0150 | 0.0179 | 0.0154 | 1.21 |
| Sr a | 0.0537 | 0.3766 | 0.7854 | 0.0131 | 0.0147 | 0.0180 | 0.0153 | 1.20 |
| Sr a | 0.9656 | 0.1170 | 0.2018 | 0.0132 | 0.0156 | 0.0196 | 0.0161 | 1.27 |
| Sr a | 0.0278 | 0.8740 | 0.7985 | 0.0134 | 0.0143 | 0.0174 | 0.0150 | 1.19 |
| Sr a | 0.6119 | 0.6239 | 0.8783 | 0.0128 | 0.0148 | 0.0197 | 0.0157 | 1.24 |
| Sr a | 0.7217 | 0.3759 | 0.4554 | 0.0128 | 0.0144 | 0.0193 | 0.0155 | 1.22 |
| Ba a | 0.6343 | 0.1235 | 0.8676 | 0.0114 | 0.0120 | 0.0135 | 0.0123 | 0.97 |
| Ba a | 0.9487 | 0.6262 | 0.2144 | 0.0113 | 0.0123 | 0.0137 | 0.0125 | 0.98 |
| Ba a | 0.3839 | 0.3764 | 0.1201 | 0.0113 | 0.0122 | 0.0136 | 0.0124 | 0.98 |
| Ba a | 0.2826 | 0.6232 | 0.5472 | 0.0115 | 0.0120 | 0.0136 | 0.0124 | 0.98 |

| T (K) | Mean U of Cl | Mean U of Br | Mean U of Sr | Mean U of Ba |
| --- | --- | --- | --- | --- |
| 0 | 0.0033 | 0.0026 | 0.0023 | 0.0016 |
| 100 | 0.0058 | 0.0060 | 0.0056 | 0.0044 |
| 200 | 0.0101 | 0.0113 | 0.0105 | 0.0083 |
| 300 | 0.0146 | 0.0167 | 0.0155 | 0.0124 |
| 400 | 0.0193 | 0.0222 | 0.0206 | 0.0164 |
| 600 | 0.0287 | 0.0331 | 0.0308 | 0.0246 |
| 900 | 0.0429 | 0.0496 | 0.0461 | 0.0369 |

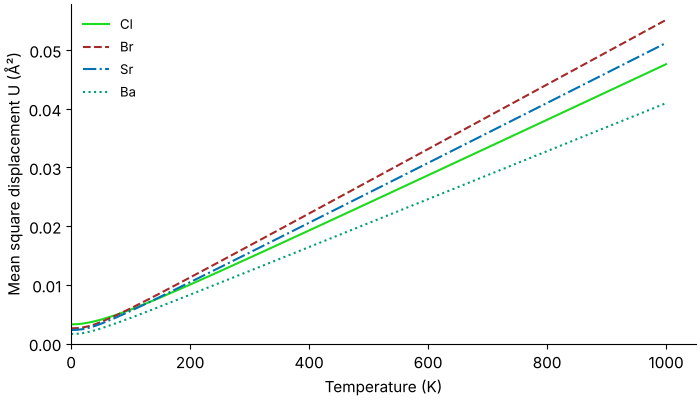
The harmonic mean square displacement along one direction in ordering F1-22, averaged over directions and over each element's atoms. What remains at 0 K is zero-point motion.

### The strongest X-ray line, worked through

For 2 −2 4, d = 2.3438 Å, so 2θ = 38.37° and sin θ/λ = 0.2133 per Å. Each element's sum is over its atoms in the calculated cell of 36, and holds their phases and thermal factors.

| Element | f (electrons) | Sum, real part | Imaginary part |
| --- | --- | --- | --- |
| Cl | 11.60 | −11.242 | −0.035 |
| Br | 27.16 | −11.183 | −0.095 |
| Sr | 29.43 | −7.577 | −0.046 |
| Ba | 43.74 | −3.829 | 0.014 |

Adding f times each sum gives |F| = 824.6 electrons. The line's strength is |F|² times the number of equivalent reflections, 2, times the Lorentz and polarisation factor (1 + cos²2θ)/(sin²θ·cos θ) = 15.8. Neutrons have the same form without the factor 1 + cos²2θ.

### Lines

From 2θ = 3.1° to 70°, 237 distinct reflections reach 1% of the strongest for X-rays or for neutrons. These are the 150 strongest. Reflections that overlap are listed apart.

| h k l | d (Å) | 2θ (°) | Equivalents | X-ray F (electrons) | X-ray strength (strongest = 100) | Neutron F (fm) | Neutron strength (strongest = 100) |
| --- | --- | --- | --- | --- | --- | --- | --- |
| 1 1 −1 | 6.0804 | 14.56 | 2 | 69.6 | 5.5 | 35.4 | 12.2 |
| −1 1 1 | 6.0479 | 14.63 | 2 | 26.2 | 0.8 | 26.7 | 6.9 |
| 0 2 0 | 4.6375 | 19.12 | 2 | 79.2 | 4.1 | 34.6 | 6.8 |
| 1 0 2 | 4.1855 | 21.21 | 2 | 71.2 | 2.6 | 29.0 | 3.9 |
| 1 −2 2 | 4.1818 | 21.23 | 2 | 71.4 | 2.7 | 28.8 | 3.9 |
| 1 2 −1 | 4.0234 | 22.08 | 2 | 295.5 | 41.9 | 2.8 | 0.0 |
| 2 0 −2 | 4.0071 | 22.17 | 2 | 141.2 | 9.5 | 25.3 | 2.7 |
| −1 2 1 | 4.0045 | 22.18 | 2 | 303.7 | 43.9 | 4.4 | 0.1 |
| 0 2 −3 | 3.7126 | 23.95 | 2 | 235.9 | 22.5 | 19.8 | 1.4 |
| 2 0 1 | 3.7122 | 23.95 | 2 | 239.3 | 23.2 | 19.1 | 1.3 |
| 0 0 3 | 3.7077 | 23.98 | 2 | 229.1 | 21.2 | 21.1 | 1.6 |
| 2 −2 1 | 3.7022 | 24.02 | 2 | 227.2 | 20.8 | 21.8 | 1.7 |
| 2 1 −2 | 3.6858 | 24.13 | 2 | 132.9 | 7.0 | 10.9 | 0.4 |
| 2 1 1 | 3.0536 | 29.22 | 2 | 390.2 | 40.5 | 124.9 | 39.3 |
| 0 3 −3 | 3.0524 | 29.23 | 2 | 393.1 | 41.0 | 124.3 | 39.0 |
| 1 1 −4 | 3.0475 | 29.28 | 2 | 174.4 | 8.1 | 118.6 | 35.4 |
| 0 1 3 | 3.0470 | 29.29 | 2 | 403.6 | 43.1 | 124.0 | 38.6 |
| 3 −1 0 | 3.0443 | 29.31 | 2 | 180.0 | 8.6 | 119.6 | 35.9 |
| 2 −3 1 | 3.0425 | 29.33 | 2 | 398.3 | 41.8 | 123.2 | 38.0 |
| 2 2 −2 | 3.0402 | 29.35 | 2 | 208.4 | 11.4 | 55.3 | 7.7 |
| −2 2 2 | 3.0239 | 29.52 | 2 | 208.1 | 11.3 | 62.5 | 9.7 |
| 1 2 −4 | 2.8982 | 30.83 | 2 | 573.1 | 77.9 | 125.0 | 35.6 |
| 3 0 0 | 2.8966 | 30.84 | 2 | 572.0 | 77.5 | 124.8 | 35.5 |
| 1 0 −4 | 2.8923 | 30.89 | 2 | 580.2 | 79.4 | 126.0 | 36.1 |
| 1 3 −1 | 2.8897 | 30.92 | 2 | 309.4 | 22.6 | 96.8 | 21.3 |
| 3 −2 0 | 2.8883 | 30.94 | 2 | 581.9 | 79.7 | 126.5 | 36.2 |
| −1 3 1 | 2.8792 | 31.04 | 2 | 340.9 | 27.1 | 86.7 | 16.9 |
| 1 2 2 | 2.5822 | 34.71 | 2 | 449.8 | 37.1 | 163.4 | 48.8 |
| 1 −4 2 | 2.5796 | 34.75 | 2 | 445.5 | 36.3 | 161.5 | 47.6 |
| 3 1 −3 | 2.5708 | 34.87 | 2 | 308.9 | 17.3 | 140.1 | 35.6 |
| −3 1 3 | 2.5634 | 34.98 | 2 | 360.6 | 23.4 | 138.0 | 34.4 |
| 1 3 −4 | 2.5508 | 35.15 | 2 | 55.9 | 0.6 | 52.8 | 5.0 |
| 3 1 0 | 2.5506 | 35.16 | 2 | 55.7 | 0.6 | 52.9 | 5.0 |
| −1 1 4 | 2.5429 | 35.27 | 2 | 3.8 | 0.0 | 58.5 | 6.1 |
| 3 −3 0 | 2.5393 | 35.32 | 2 | 4.6 | 0.0 | 59.0 | 6.2 |
| 2 2 1 | 2.4606 | 36.49 | 2 | 365.3 | 21.9 | 90.2 | 13.6 |
| 0 4 −3 | 2.4592 | 36.51 | 2 | 365.9 | 22.0 | 91.0 | 13.8 |
| 0 2 3 | 2.4549 | 36.57 | 2 | 339.6 | 18.9 | 83.3 | 11.5 |
| 2 3 −2 | 2.4542 | 36.58 | 2 | 105.8 | 1.8 | 92.3 | 14.1 |
| 2 −4 1 | 2.4519 | 36.62 | 2 | 342.0 | 19.1 | 84.2 | 11.7 |
| −2 3 2 | 2.4414 | 36.78 | 2 | 48.4 | 0.4 | 91.6 | 13.8 |
| 2 −2 4 | 2.3438 | 38.37 | 2 | 824.6 | 100.0 | 256.3 | 100.0 |
| 3 2 −3 | 2.3203 | 38.78 | 2 | 546.6 | 42.9 | 137.7 | 28.3 |
| 0 4 0 | 2.3187 | 38.81 | 2 | 534.1 | 40.9 | 118.5 | 20.9 |
| −3 2 3 | 2.3094 | 38.97 | 2 | 527.1 | 39.5 | 130.2 | 25.1 |
| 2 2 −5 | 2.2548 | 39.95 | 2 | 243.2 | 8.0 | 72.4 | 7.4 |
| 4 0 −1 | 2.2533 | 39.98 | 2 | 245.4 | 8.1 | 73.3 | 7.6 |
| 2 0 −5 | 2.2503 | 40.03 | 2 | 232.0 | 7.2 | 70.8 | 7.1 |
| −4 2 1 | 2.2478 | 40.08 | 2 | 231.1 | 7.1 | 70.5 | 7.0 |
| 1 4 −1 | 2.2306 | 40.40 | 2 | 27.2 | 0.1 | 58.9 | 4.8 |
| −1 4 1 | 2.2242 | 40.53 | 2 | 61.5 | 0.5 | 76.1 | 8.0 |
| 3 2 0 | 2.1744 | 41.50 | 2 | 280.9 | 9.8 | 66.2 | 5.8 |
| 1 4 −4 | 2.1741 | 41.50 | 2 | 277.8 | 9.5 | 65.2 | 5.6 |
| −1 2 4 | 2.1667 | 41.65 | 2 | 290.7 | 10.4 | 79.9 | 8.4 |
| 3 −4 0 | 2.1640 | 41.71 | 2 | 288.4 | 10.2 | 79.1 | 8.2 |
| 3 3 −3 | 2.0268 | 44.67 | 2 | 297.3 | 9.3 | 45.3 | 2.4 |
| 3 0 3 | 2.0256 | 44.70 | 2 | 248.4 | 6.5 | 2.3 | 0.0 |
| 1 −4 5 | 2.0249 | 44.72 | 2 | 250.9 | 6.6 | 1.6 | 0.0 |
| 1 0 5 | 2.0241 | 44.74 | 2 | 255.1 | 6.8 | 3.7 | 0.0 |
| 3 −4 3 | 2.0215 | 44.80 | 2 | 254.3 | 6.7 | 3.3 | 0.0 |
| −3 3 3 | 2.0160 | 44.93 | 2 | 285.6 | 8.4 | 58.6 | 3.9 |
| 2 3 1 | 2.0148 | 44.96 | 2 | 196.0 | 4.0 | 9.4 | 0.1 |
| 0 5 −3 | 2.0136 | 44.98 | 2 | 197.1 | 4.0 | 8.1 | 0.1 |
| 2 4 −2 | 2.0117 | 45.03 | 2 | 246.1 | 6.2 | 42.0 | 2.0 |
| 4 0 −4 | 2.0036 | 45.22 | 2 | 446.7 | 20.3 | 29.2 | 1.0 |
| −2 4 2 | 2.0023 | 45.25 | 2 | 237.8 | 5.8 | 42.4 | 2.0 |
| 3 1 −6 | 1.8431 | 49.41 | 2 | 259.3 | 5.6 | 27.0 | 0.7 |
| 4 2 −4 | 1.8429 | 49.41 | 2 | 162.6 | 2.2 | 93.9 | 8.6 |
| −5 1 2 | 1.8416 | 49.45 | 2 | 256.5 | 5.5 | 26.7 | 0.7 |
| −4 2 4 | 1.8356 | 49.62 | 2 | 168.4 | 2.3 | 83.8 | 6.8 |
| 3 1 3 | 1.8209 | 50.05 | 2 | 244.8 | 4.8 | 90.1 | 7.8 |
| 1 −5 5 | 1.8198 | 50.09 | 2 | 239.5 | 4.6 | 89.4 | 7.6 |
| 1 1 5 | 1.8189 | 50.11 | 2 | 268.2 | 5.8 | 80.8 | 6.2 |
| 3 −5 3 | 1.8164 | 50.18 | 2 | 272.6 | 6.0 | 81.8 | 6.4 |
| 1 5 −1 | 1.8094 | 50.39 | 2 | 186.9 | 2.8 | 83.5 | 6.6 |
| −1 5 1 | 1.8051 | 50.52 | 2 | 235.2 | 4.4 | 76.3 | 5.5 |
| 1 3 −7 | 1.7327 | 52.79 | 2 | 245.7 | 4.3 | 130.8 | 15.0 |
| 5 −1 1 | 1.7314 | 52.83 | 2 | 243.3 | 4.2 | 132.0 | 15.3 |
| 1 1 −7 | 1.7309 | 52.85 | 2 | 289.9 | 6.0 | 129.0 | 14.6 |
| 5 −3 1 | 1.7286 | 52.93 | 2 | 284.9 | 5.8 | 129.4 | 14.6 |
| 1 4 2 | 1.7255 | 53.03 | 2 | 82.7 | 0.5 | 102.0 | 9.1 |
| 1 −6 2 | 1.7242 | 53.07 | 2 | 80.4 | 0.5 | 100.4 | 8.8 |
| 4 1 2 | 1.6952 | 54.05 | 2 | 83.5 | 0.5 | 88.1 | 6.6 |
| 0 5 −6 | 1.6948 | 54.06 | 2 | 78.3 | 0.4 | 85.4 | 6.2 |
| 0 1 6 | 1.6921 | 54.16 | 2 | 28.7 | 0.1 | 85.5 | 6.2 |
| 4 −5 2 | 1.6895 | 54.25 | 2 | 32.5 | 0.1 | 84.9 | 6.1 |
| 2 5 −2 | 1.6869 | 54.34 | 2 | 226.9 | 3.5 | 116.0 | 11.3 |
| −2 5 2 | 1.6799 | 54.59 | 2 | 173.8 | 2.0 | 111.5 | 10.3 |
| 2 2 4 | 1.6493 | 55.69 | 2 | 445.3 | 12.6 | 112.7 | 10.2 |
| 1 4 −7 | 1.6493 | 55.69 | 2 | 449.5 | 12.8 | 129.2 | 13.5 |
| 5 0 1 | 1.6486 | 55.71 | 2 | 454.9 | 13.1 | 131.0 | 13.8 |
| 2 −6 4 | 1.6475 | 55.75 | 2 | 441.4 | 12.3 | 110.7 | 9.9 |
| 1 0 −7 | 1.6462 | 55.80 | 2 | 436.5 | 12.0 | 122.6 | 12.1 |
| 4 3 −1 | 1.6443 | 55.87 | 2 | 253.5 | 4.0 | 146.2 | 17.1 |
| 2 5 −5 | 1.6442 | 55.87 | 2 | 251.1 | 4.0 | 144.2 | 16.7 |
| 5 −4 1 | 1.6438 | 55.89 | 2 | 437.2 | 12.0 | 122.3 | 12.0 |
| −2 3 5 | 1.6374 | 56.13 | 2 | 321.7 | 6.5 | 150.2 | 18.0 |
| −4 5 1 | 1.6357 | 56.19 | 2 | 319.5 | 6.4 | 149.4 | 17.7 |
| 1 2 5 | 1.6144 | 57.00 | 2 | 46.8 | 0.1 | 71.6 | 4.0 |
| 3 −6 3 | 1.6123 | 57.08 | 2 | 48.6 | 0.1 | 71.2 | 3.9 |
| 3 4 0 | 1.5875 | 58.06 | 2 | 371.6 | 8.0 | 84.1 | 5.3 |
| 1 6 −4 | 1.5870 | 58.08 | 2 | 372.0 | 8.0 | 84.4 | 5.4 |
| −1 4 4 | 1.5821 | 58.27 | 2 | 369.1 | 7.8 | 70.1 | 3.7 |
| 3 −6 0 | 1.5807 | 58.33 | 2 | 370.1 | 7.8 | 70.9 | 3.8 |
| 2 2 −8 | 1.5238 | 60.73 | 2 | 381.0 | 7.6 | 28.9 | 0.6 |
| 6 −2 0 | 1.5221 | 60.80 | 2 | 380.3 | 7.5 | 26.8 | 0.5 |
| 4 4 −4 | 1.5201 | 60.89 | 2 | 350.3 | 6.4 | 76.1 | 4.1 |
| 1 6 −1 | 1.5194 | 60.93 | 2 | 350.8 | 6.4 | 109.6 | 8.4 |
| 5 2 −5 | 1.5175 | 61.01 | 2 | 180.8 | 1.7 | 83.1 | 4.8 |
| −1 6 1 | 1.5163 | 61.06 | 2 | 347.3 | 6.2 | 113.4 | 9.0 |
| −5 2 5 | 1.5124 | 61.24 | 2 | 186.0 | 1.8 | 89.3 | 5.6 |
| −4 4 4 | 1.5120 | 61.26 | 2 | 351.3 | 6.3 | 73.7 | 3.8 |
| 4 2 −7 | 1.4984 | 61.87 | 2 | 363.7 | 6.6 | 154.5 | 16.4 |
| 6 0 −3 | 1.4976 | 61.91 | 2 | 367.7 | 6.8 | 156.4 | 16.8 |
| 4 0 −7 | 1.4961 | 61.98 | 2 | 356.0 | 6.3 | 156.8 | 16.8 |
| −6 2 3 | 1.4950 | 62.03 | 2 | 356.1 | 6.3 | 157.3 | 16.9 |
| 4 −1 5 | 1.4567 | 63.85 | 2 | 253.4 | 3.0 | 110.3 | 8.0 |
| 2 −1 7 | 1.4564 | 63.86 | 2 | 267.8 | 3.4 | 108.4 | 7.7 |
| 2 −5 7 | 1.4563 | 63.87 | 2 | 260.3 | 3.2 | 109.0 | 7.8 |
| 1 −3 8 | 1.4563 | 63.87 | 2 | 98.5 | 0.5 | 102.7 | 6.9 |
| 5 −3 4 | 1.4552 | 63.92 | 2 | 110.5 | 0.6 | 105.3 | 7.2 |
| 4 −5 5 | 1.4549 | 63.94 | 2 | 257.0 | 3.1 | 106.3 | 7.4 |
| 4 4 −1 | 1.4525 | 64.05 | 2 | 319.1 | 4.7 | 95.8 | 6.0 |
| 2 6 −5 | 1.4523 | 64.07 | 2 | 316.1 | 4.6 | 94.8 | 5.9 |
| 2 4 −8 | 1.4491 | 64.22 | 2 | 134.8 | 0.8 | 87.3 | 4.9 |
| 6 0 0 | 1.4483 | 64.26 | 2 | 133.0 | 0.8 | 87.5 | 5.0 |
| −2 4 5 | 1.4464 | 64.36 | 2 | 281.4 | 3.6 | 82.7 | 4.4 |
| 2 0 −8 | 1.4462 | 64.37 | 2 | 139.3 | 0.9 | 77.5 | 3.9 |
| −4 6 1 | 1.4451 | 64.42 | 2 | 279.5 | 3.6 | 81.4 | 4.3 |
| 2 6 −2 | 1.4449 | 64.43 | 2 | 240.8 | 2.7 | 77.1 | 3.8 |
| 6 −4 0 | 1.4442 | 64.47 | 2 | 143.2 | 0.9 | 79.9 | 4.1 |
| −2 6 2 | 1.4396 | 64.70 | 2 | 268.1 | 3.3 | 103.3 | 6.8 |
| 1 −4 8 | 1.4389 | 64.73 | 2 | 392.0 | 7.0 | 109.4 | 7.7 |
| 1 −2 8 | 1.4385 | 64.76 | 2 | 397.4 | 7.2 | 112.0 | 8.0 |
| 5 −2 4 | 1.4383 | 64.76 | 2 | 389.6 | 6.9 | 108.7 | 7.6 |
| 5 −4 4 | 1.4370 | 64.83 | 2 | 401.4 | 7.3 | 113.2 | 8.2 |
| 3 3 3 | 1.4328 | 65.04 | 2 | 155.2 | 1.1 | 79.0 | 4.0 |
| 1 −7 5 | 1.4317 | 65.10 | 2 | 157.6 | 1.1 | 77.8 | 3.9 |
| 3 0 6 | 1.3952 | 67.03 | 2 | 311.6 | 4.1 | 146.4 | 13.1 |
| 3 −6 6 | 1.3939 | 67.09 | 2 | 303.0 | 3.9 | 141.4 | 12.2 |
| 4 0 5 | 1.3748 | 68.15 | 2 | 258.7 | 2.7 | 80.4 | 3.9 |
| 2 −6 7 | 1.3741 | 68.19 | 2 | 259.7 | 2.7 | 82.3 | 4.0 |
| 4 3 2 | 1.3695 | 68.45 | 2 | 192.7 | 1.5 | 110.2 | 7.2 |
| 0 7 −6 | 1.3688 | 68.49 | 2 | 191.9 | 1.5 | 106.9 | 6.8 |
| 0 3 6 | 1.3663 | 68.63 | 2 | 148.6 | 0.9 | 105.1 | 6.5 |
| 4 4 −7 | 1.3646 | 68.73 | 2 | 306.5 | 3.8 | 62.3 | 2.3 |
| 4 −7 2 | 1.3645 | 68.74 | 2 | 145.3 | 0.8 | 104.4 | 6.4 |
| 6 2 −3 | 1.3642 | 68.75 | 2 | 307.2 | 3.8 | 62.2 | 2.3 |
| −4 2 7 | 1.3594 | 69.03 | 2 | 306.7 | 3.7 | 61.4 | 2.2 |
| −6 4 3 | 1.3583 | 69.10 | 2 | 308.0 | 3.8 | 61.4 | 2.2 |

## Ordering F1-1

DFT's static cell, in P-1, has a = 9.198, b = 10.333 and c = 12.229 Å, with α = 110.3°, β = 100.2° and γ = 102.7°. The thermal strain comes from the learned potential's phonons in twelve strained cells. To first order it is the elastic compliance times Σ E·γ/V, where E is a mode's energy with its zero-point part, γ its Grüneisen tensor and V the volume. At 300 K that gives 0.87%, 0.58% and 0.90% along a, b and c. The cell then has a = 9.278, b = 10.392 and c = 12.339 Å, with α = 110.4°, β = 100.2° and γ = 102.7°, which is 2.3% larger in volume. The fractional coordinates are left as DFT's.

### Thermal motion

An atom of mass m has U = Σ E·e·e*/(m·ω²), averaged over the mesh's wave vectors and summed over the branches, where E is a mode's energy with its zero-point part and e the atom's part of its eigenvector. These come from the learned potential's harmonic phonons, on a mesh of 8×8×6. A finite mesh misses a little of the longest waves' motion. At 300 K the distinct sites have the following, in Å², with B = 8π²U for the mean.

| Element and Wyckoff letter | x | y | z | Least U | Middle | Greatest | Mean U | B |
| --- | --- | --- | --- | --- | --- | --- | --- | --- |
| Cl i | 0.6824 | 0.5806 | 0.3228 | 0.0133 | 0.0145 | 0.0170 | 0.0149 | 1.18 |
| Cl i | 0.1955 | 0.0583 | 0.0577 | 0.0131 | 0.0147 | 0.0151 | 0.0143 | 1.13 |
| Cl i | 0.1266 | 0.9320 | 0.2763 | 0.0140 | 0.0150 | 0.0157 | 0.0149 | 1.18 |
| Cl i | 0.6637 | 0.4296 | 0.0159 | 0.0132 | 0.0145 | 0.0149 | 0.0142 | 1.12 |
| Cl i | 0.0125 | 0.5714 | 0.6638 | 0.0131 | 0.0152 | 0.0161 | 0.0148 | 1.17 |
| Cl i | 0.5272 | 0.0584 | 0.3888 | 0.0131 | 0.0146 | 0.0153 | 0.0143 | 1.13 |
| Br i | 0.6193 | 0.1620 | 0.1464 | 0.0152 | 0.0160 | 0.0167 | 0.0160 | 1.26 |
| Br i | 0.3210 | 0.6744 | 0.2953 | 0.0138 | 0.0159 | 0.0208 | 0.0168 | 1.33 |
| Br i | 0.0039 | 0.3297 | 0.0311 | 0.0145 | 0.0157 | 0.0206 | 0.0169 | 1.34 |
| Br i | 0.7108 | 0.8336 | 0.1851 | 0.0153 | 0.0156 | 0.0201 | 0.0170 | 1.34 |
| Br i | 0.9535 | 0.1669 | 0.4800 | 0.0149 | 0.0162 | 0.0188 | 0.0166 | 1.31 |
| Br i | 0.6654 | 0.6784 | 0.6314 | 0.0137 | 0.0171 | 0.0178 | 0.0162 | 1.28 |
| Sr i | 0.6398 | 0.1248 | 0.8680 | 0.0132 | 0.0145 | 0.0175 | 0.0150 | 1.19 |
| Sr i | 0.7021 | 0.8838 | 0.4668 | 0.0132 | 0.0156 | 0.0182 | 0.0156 | 1.23 |
| Sr i | 0.9470 | 0.6238 | 0.2121 | 0.0126 | 0.0147 | 0.0195 | 0.0156 | 1.23 |
| Sr i | 0.9654 | 0.1189 | 0.2006 | 0.0129 | 0.0151 | 0.0186 | 0.0155 | 1.23 |
| Ba i | 0.3836 | 0.3745 | 0.1194 | 0.0114 | 0.0119 | 0.0138 | 0.0124 | 0.98 |
| Ba i | 0.7186 | 0.3750 | 0.4527 | 0.0115 | 0.0121 | 0.0136 | 0.0124 | 0.98 |

| T (K) | Mean U of Cl | Mean U of Br | Mean U of Sr | Mean U of Ba |
| --- | --- | --- | --- | --- |
| 0 | 0.0033 | 0.0026 | 0.0023 | 0.0016 |
| 100 | 0.0058 | 0.0060 | 0.0055 | 0.0044 |
| 200 | 0.0100 | 0.0112 | 0.0104 | 0.0083 |
| 300 | 0.0146 | 0.0166 | 0.0155 | 0.0124 |
| 400 | 0.0192 | 0.0220 | 0.0205 | 0.0165 |
| 600 | 0.0286 | 0.0330 | 0.0307 | 0.0246 |
| 900 | 0.0427 | 0.0494 | 0.0460 | 0.0369 |

### The strongest X-ray line, worked through

For 2 −2 4, d = 2.3451 Å, so 2θ = 38.35° and sin θ/λ = 0.2132 per Å. Each element's sum is over its atoms in the calculated cell of 36, and holds their phases and thermal factors.

| Element | f (electrons) | Sum, real part | Imaginary part |
| --- | --- | --- | --- |
| Cl | 11.61 | −11.293 | 0.000 |
| Br | 27.16 | −11.205 | 0.000 |
| Sr | 29.43 | −7.578 | 0.000 |
| Ba | 43.75 | −3.831 | 0.000 |

Adding f times each sum gives |F| = 826.0 electrons. The line's strength is |F|² times the number of equivalent reflections, 2, times the Lorentz and polarisation factor (1 + cos²2θ)/(sin²θ·cos θ) = 15.8. Neutrons have the same form without the factor 1 + cos²2θ.

### Lines

From 2θ = 3.1° to 70°, 231 distinct reflections reach 1% of the strongest for X-rays or for neutrons. These are the 150 strongest. Reflections that overlap are listed apart.

| h k l | d (Å) | 2θ (°) | Equivalents | X-ray F (electrons) | X-ray strength (strongest = 100) | Neutron F (fm) | Neutron strength (strongest = 100) |
| --- | --- | --- | --- | --- | --- | --- | --- |
| 1 1 −1 | 6.0911 | 14.53 | 2 | 91.0 | 9.4 | 39.8 | 15.4 |
| −1 1 1 | 6.0320 | 14.67 | 2 | 5.3 | 0.0 | 22.1 | 4.7 |
| 0 2 0 | 4.6366 | 19.13 | 2 | 72.4 | 3.4 | 34.4 | 6.7 |
| 1 0 2 | 4.1853 | 21.21 | 2 | 67.3 | 2.3 | 28.9 | 3.9 |
| 1 −2 2 | 4.1852 | 21.21 | 2 | 67.3 | 2.4 | 28.9 | 3.9 |
| 1 2 −1 | 4.0299 | 22.04 | 2 | 290.6 | 40.5 | 2.3 | 0.0 |
| 2 0 −2 | 4.0045 | 22.18 | 2 | 141.1 | 9.4 | 25.3 | 2.7 |
| −1 2 1 | 3.9957 | 22.23 | 2 | 307.9 | 44.6 | 5.2 | 0.1 |
| 0 2 −3 | 3.7172 | 23.92 | 2 | 241.0 | 23.5 | 18.3 | 1.2 |
| 2 0 1 | 3.7150 | 23.93 | 2 | 242.1 | 23.7 | 17.9 | 1.2 |
| 0 0 3 | 3.7037 | 24.01 | 2 | 221.9 | 19.7 | 21.9 | 1.7 |
| 2 −2 1 | 3.7015 | 24.02 | 2 | 221.5 | 19.7 | 22.5 | 1.8 |
| 2 1 −2 | 3.6896 | 24.10 | 2 | 158.6 | 10.0 | 11.8 | 0.5 |
| 0 3 −3 | 3.0572 | 29.19 | 2 | 388.5 | 40.0 | 125.4 | 39.5 |
| 2 1 1 | 3.0560 | 29.20 | 2 | 385.2 | 39.3 | 125.1 | 39.3 |
| 1 1 −4 | 3.0467 | 29.29 | 2 | 176.2 | 8.2 | 119.1 | 35.4 |
| 2 2 −2 | 3.0455 | 29.30 | 2 | 205.9 | 11.2 | 51.8 | 6.7 |
| 3 −1 0 | 3.0442 | 29.31 | 2 | 180.8 | 8.6 | 119.8 | 35.8 |
| 0 1 3 | 3.0422 | 29.33 | 2 | 407.8 | 43.6 | 123.5 | 38.0 |
| 2 −3 1 | 3.0409 | 29.35 | 2 | 402.0 | 42.4 | 122.4 | 37.3 |
| −2 2 2 | 3.0160 | 29.59 | 2 | 204.5 | 10.8 | 66.5 | 10.8 |
| 1 2 −4 | 2.9009 | 30.80 | 2 | 568.1 | 76.3 | 124.5 | 35.2 |
| 3 0 0 | 2.8988 | 30.82 | 2 | 568.7 | 76.4 | 124.7 | 35.3 |
| 1 3 −1 | 2.8933 | 30.88 | 2 | 292.8 | 20.1 | 101.3 | 23.2 |
| 1 0 −4 | 2.8881 | 30.94 | 2 | 584.8 | 80.1 | 126.5 | 36.0 |
| 3 −2 0 | 2.8860 | 30.96 | 2 | 584.2 | 79.8 | 126.5 | 36.0 |
| −1 3 1 | 2.8743 | 31.09 | 2 | 355.6 | 29.3 | 81.2 | 14.7 |
| 1 2 2 | 2.5810 | 34.73 | 2 | 448.9 | 36.7 | 163.5 | 48.5 |
| 1 −4 2 | 2.5809 | 34.73 | 2 | 447.5 | 36.5 | 162.6 | 48.0 |
| 3 1 −3 | 2.5722 | 34.85 | 2 | 281.5 | 14.3 | 140.5 | 35.6 |
| −3 1 3 | 2.5588 | 35.04 | 2 | 386.0 | 26.6 | 137.0 | 33.5 |
| 1 3 −4 | 2.5550 | 35.09 | 2 | 80.4 | 1.2 | 49.3 | 4.3 |
| 3 1 0 | 2.5536 | 35.11 | 2 | 80.1 | 1.1 | 49.0 | 4.3 |
| −1 1 4 | 2.5375 | 35.34 | 2 | 22.9 | 0.1 | 61.1 | 6.6 |
| 3 −3 0 | 2.5360 | 35.36 | 2 | 22.0 | 0.1 | 61.4 | 6.6 |
| 0 4 −3 | 2.4627 | 36.45 | 2 | 374.9 | 23.0 | 92.6 | 14.3 |
| 2 2 1 | 2.4622 | 36.46 | 2 | 375.8 | 23.1 | 92.2 | 14.1 |
| 2 3 −2 | 2.4586 | 36.52 | 2 | 133.7 | 2.9 | 92.3 | 14.1 |
| 0 2 3 | 2.4510 | 36.63 | 2 | 325.8 | 17.2 | 78.7 | 10.2 |
| 2 −4 1 | 2.4503 | 36.65 | 2 | 326.8 | 17.3 | 79.6 | 10.4 |
| −2 3 2 | 2.4353 | 36.88 | 2 | 18.9 | 0.1 | 91.5 | 13.6 |
| 2 −2 4 | 2.3451 | 38.35 | 2 | 826.0 | 100.0 | 256.9 | 100.0 |
| 3 2 −3 | 2.3235 | 38.72 | 2 | 556.4 | 44.4 | 141.5 | 29.8 |
| 0 4 0 | 2.3183 | 38.81 | 2 | 533.9 | 40.7 | 119.1 | 21.0 |
| −3 2 3 | 2.3038 | 39.07 | 2 | 516.9 | 37.6 | 126.0 | 23.3 |
| 2 2 −5 | 2.2561 | 39.93 | 2 | 251.1 | 8.4 | 73.5 | 7.6 |
| 4 0 −1 | 2.2546 | 39.96 | 2 | 251.6 | 8.5 | 73.7 | 7.7 |
| 2 0 −5 | 2.2470 | 40.10 | 2 | 226.0 | 6.8 | 70.1 | 6.9 |
| −4 2 1 | 2.2455 | 40.12 | 2 | 225.1 | 6.7 | 69.2 | 6.7 |
| −1 4 1 | 2.2211 | 40.59 | 2 | 76.4 | 0.8 | 83.1 | 9.4 |
| 1 4 −4 | 2.1780 | 41.42 | 2 | 273.1 | 9.2 | 58.2 | 4.5 |
| 3 2 0 | 2.1772 | 41.44 | 2 | 274.8 | 9.3 | 59.2 | 4.6 |
| −1 2 4 | 2.1618 | 41.75 | 2 | 295.8 | 10.6 | 87.4 | 9.9 |
| 3 −4 0 | 2.1609 | 41.77 | 2 | 295.5 | 10.6 | 87.2 | 9.9 |
| 3 3 −3 | 2.0304 | 44.59 | 2 | 303.4 | 9.6 | 39.9 | 1.8 |
| 1 −4 5 | 2.0272 | 44.67 | 2 | 246.5 | 6.3 | 0.1 | 0.0 |
| 3 0 3 | 2.0265 | 44.68 | 2 | 244.7 | 6.2 | 1.6 | 0.0 |
| 1 0 5 | 2.0228 | 44.77 | 2 | 258.4 | 6.9 | 4.6 | 0.0 |
| 3 −4 3 | 2.0221 | 44.78 | 2 | 256.9 | 6.8 | 4.8 | 0.0 |
| 0 5 −3 | 2.0161 | 44.92 | 2 | 212.5 | 4.6 | 19.1 | 0.4 |
| 2 3 1 | 2.0158 | 44.93 | 2 | 214.3 | 4.7 | 18.8 | 0.4 |
| 2 4 −2 | 2.0150 | 44.95 | 2 | 252.0 | 6.5 | 42.8 | 2.1 |
| −3 3 3 | 2.0107 | 45.05 | 2 | 278.2 | 7.9 | 64.9 | 4.8 |
| 4 0 −4 | 2.0023 | 45.25 | 2 | 447.6 | 20.3 | 29.4 | 1.0 |
| −2 4 2 | 1.9978 | 45.36 | 2 | 233.5 | 5.5 | 42.6 | 2.0 |
| 0 0 6 | 1.8519 | 49.16 | 2 | 160.3 | 2.2 | 62.0 | 3.8 |
| 4 −4 2 | 1.8507 | 49.19 | 2 | 159.4 | 2.1 | 61.6 | 3.7 |
| 4 2 −4 | 1.8448 | 49.36 | 2 | 158.1 | 2.1 | 98.5 | 9.5 |
| 3 1 −6 | 1.8420 | 49.44 | 2 | 259.0 | 5.6 | 27.2 | 0.7 |
| −5 1 2 | 1.8409 | 49.47 | 2 | 255.4 | 5.4 | 26.3 | 0.7 |
| −4 2 4 | 1.8316 | 49.74 | 2 | 169.1 | 2.3 | 77.6 | 5.8 |
| 1 −5 5 | 1.8220 | 50.02 | 2 | 225.5 | 4.1 | 93.6 | 8.4 |
| 3 1 3 | 1.8216 | 50.03 | 2 | 230.9 | 4.3 | 94.5 | 8.5 |
| 1 1 5 | 1.8173 | 50.16 | 2 | 283.6 | 6.4 | 76.6 | 5.6 |
| 3 −5 3 | 1.8167 | 50.18 | 2 | 284.7 | 6.5 | 76.4 | 5.5 |
| 1 5 −1 | 1.8107 | 50.35 | 2 | 163.2 | 2.1 | 87.3 | 7.2 |
| −1 5 1 | 1.8029 | 50.59 | 2 | 257.4 | 5.2 | 72.6 | 4.9 |
| 1 3 −7 | 1.7336 | 52.76 | 2 | 224.0 | 3.6 | 132.3 | 15.3 |
| 5 −1 1 | 1.7323 | 52.80 | 2 | 219.9 | 3.4 | 132.2 | 15.2 |
| 1 1 −7 | 1.7295 | 52.90 | 2 | 312.3 | 6.9 | 128.8 | 14.4 |
| 5 −3 1 | 1.7282 | 52.94 | 2 | 307.1 | 6.7 | 128.5 | 14.3 |
| 1 4 2 | 1.7247 | 53.05 | 2 | 79.4 | 0.4 | 100.8 | 8.8 |
| 1 −6 2 | 1.7247 | 53.06 | 2 | 77.9 | 0.4 | 100.0 | 8.6 |
| 0 5 −6 | 1.6973 | 53.98 | 2 | 102.9 | 0.7 | 86.8 | 6.3 |
| 4 1 2 | 1.6965 | 54.01 | 2 | 107.8 | 0.8 | 88.0 | 6.5 |
| 0 1 6 | 1.6897 | 54.24 | 2 | 3.2 | 0.0 | 85.4 | 6.1 |
| 2 5 −2 | 1.6893 | 54.26 | 2 | 251.3 | 4.2 | 116.9 | 11.4 |
| 4 −5 2 | 1.6888 | 54.27 | 2 | 6.6 | 0.0 | 85.3 | 6.1 |
| −2 5 2 | 1.6766 | 54.70 | 2 | 143.7 | 1.4 | 107.1 | 9.4 |
| 1 4 −7 | 1.6511 | 55.62 | 2 | 459.4 | 13.4 | 134.0 | 14.4 |
| 5 0 1 | 1.6500 | 55.66 | 2 | 461.8 | 13.5 | 134.0 | 14.4 |
| 2 2 4 | 1.6487 | 55.71 | 2 | 445.5 | 12.5 | 113.2 | 10.3 |
| 2 −6 4 | 1.6486 | 55.71 | 2 | 441.6 | 12.3 | 111.6 | 10.0 |
| 2 5 −5 | 1.6473 | 55.76 | 2 | 217.9 | 3.0 | 142.1 | 16.1 |
| 4 3 −1 | 1.6467 | 55.78 | 2 | 218.6 | 3.0 | 142.9 | 16.3 |
| 1 0 −7 | 1.6440 | 55.88 | 2 | 429.1 | 11.5 | 118.9 | 11.3 |
| 5 −4 1 | 1.6428 | 55.92 | 2 | 429.6 | 11.5 | 118.7 | 11.2 |
| −2 3 5 | 1.6333 | 56.28 | 2 | 354.0 | 7.7 | 152.0 | 18.2 |
| −4 5 1 | 1.6327 | 56.30 | 2 | 351.7 | 7.6 | 151.4 | 18.0 |
| 1 2 5 | 1.6128 | 57.06 | 2 | 59.1 | 0.2 | 77.9 | 4.7 |
| 3 −6 3 | 1.6124 | 57.08 | 2 | 59.5 | 0.2 | 78.9 | 4.8 |
| 1 6 −4 | 1.5895 | 57.98 | 2 | 369.8 | 7.9 | 91.1 | 6.2 |
| 3 4 0 | 1.5892 | 57.99 | 2 | 371.3 | 7.9 | 91.1 | 6.2 |
| −1 4 4 | 1.5790 | 58.40 | 2 | 367.1 | 7.6 | 62.4 | 2.9 |
| 3 −6 0 | 1.5786 | 58.41 | 2 | 364.5 | 7.5 | 61.7 | 2.8 |
| 1 5 −7 | 1.5354 | 60.22 | 2 | 257.5 | 3.5 | 36.9 | 1.0 |
| 2 2 −8 | 1.5233 | 60.75 | 2 | 381.6 | 7.6 | 27.9 | 0.5 |
| 4 4 −4 | 1.5228 | 60.78 | 2 | 348.1 | 6.3 | 76.1 | 4.0 |
| 6 −2 0 | 1.5221 | 60.80 | 2 | 381.2 | 7.5 | 27.5 | 0.5 |
| 1 6 −1 | 1.5203 | 60.88 | 2 | 348.4 | 6.3 | 104.9 | 7.7 |
| 5 2 −5 | 1.5186 | 60.96 | 2 | 178.7 | 1.6 | 80.3 | 4.5 |
| −1 6 1 | 1.5148 | 61.13 | 2 | 345.6 | 6.1 | 114.7 | 9.1 |
| −5 2 5 | 1.5094 | 61.37 | 2 | 188.8 | 1.8 | 92.5 | 5.9 |
| −4 4 4 | 1.5080 | 61.44 | 2 | 352.5 | 6.3 | 72.4 | 3.6 |
| 4 2 −7 | 1.4986 | 61.86 | 2 | 369.0 | 6.8 | 153.7 | 16.1 |
| 6 0 −3 | 1.4979 | 61.90 | 2 | 370.2 | 6.8 | 154.4 | 16.2 |
| 4 0 −7 | 1.4941 | 62.07 | 2 | 351.2 | 6.1 | 158.8 | 17.1 |
| −6 2 3 | 1.4934 | 62.10 | 2 | 352.1 | 6.1 | 159.0 | 17.1 |
| 2 −5 7 | 1.4577 | 63.80 | 2 | 258.1 | 3.1 | 111.5 | 8.1 |
| 4 −1 5 | 1.4573 | 63.82 | 2 | 251.0 | 2.9 | 110.6 | 8.0 |
| 1 −3 8 | 1.4567 | 63.85 | 2 | 101.7 | 0.5 | 104.4 | 7.1 |
| 2 −1 7 | 1.4561 | 63.88 | 2 | 272.4 | 3.4 | 108.8 | 7.7 |
| 5 −3 4 | 1.4559 | 63.89 | 2 | 111.3 | 0.6 | 106.1 | 7.3 |
| 4 −5 5 | 1.4557 | 63.90 | 2 | 260.5 | 3.2 | 105.7 | 7.3 |
| 2 6 −5 | 1.4550 | 63.93 | 2 | 335.7 | 5.2 | 101.6 | 6.7 |
| 4 4 −1 | 1.4546 | 63.95 | 2 | 337.1 | 5.3 | 102.0 | 6.8 |
| 2 4 −8 | 1.4504 | 64.16 | 2 | 130.2 | 0.8 | 92.3 | 5.5 |
| 6 0 0 | 1.4494 | 64.21 | 2 | 129.4 | 0.8 | 91.5 | 5.4 |
| −2 4 5 | 1.4429 | 64.53 | 2 | 263.5 | 3.2 | 77.0 | 3.8 |
| −4 6 1 | 1.4425 | 64.55 | 2 | 262.1 | 3.1 | 76.2 | 3.7 |
| 1 −4 8 | 1.4399 | 64.69 | 2 | 387.6 | 6.8 | 108.5 | 7.5 |
| 5 −2 4 | 1.4391 | 64.72 | 2 | 389.1 | 6.8 | 109.1 | 7.6 |
| 1 −2 8 | 1.4383 | 64.76 | 2 | 403.8 | 7.4 | 113.3 | 8.2 |
| 5 −4 4 | 1.4375 | 64.80 | 2 | 402.5 | 7.3 | 113.4 | 8.2 |
| −4 1 7 | 1.4372 | 64.82 | 2 | 280.6 | 3.5 | 68.7 | 3.0 |
| −2 6 2 | 1.4371 | 64.82 | 2 | 279.9 | 3.5 | 116.8 | 8.7 |
| 1 −7 5 | 1.4333 | 65.02 | 2 | 137.0 | 0.8 | 82.2 | 4.3 |
| 3 3 3 | 1.4331 | 65.03 | 2 | 134.4 | 0.8 | 82.3 | 4.3 |
| 3 0 6 | 1.3951 | 67.03 | 2 | 309.9 | 4.0 | 146.4 | 13.0 |
| 3 −6 6 | 1.3951 | 67.03 | 2 | 307.1 | 4.0 | 144.1 | 12.6 |
| 2 −6 7 | 1.3756 | 68.11 | 2 | 265.3 | 2.9 | 83.8 | 4.2 |
| 4 0 5 | 1.3753 | 68.13 | 2 | 267.5 | 2.9 | 82.9 | 4.1 |
| 0 7 −6 | 1.3709 | 68.38 | 2 | 214.3 | 1.8 | 109.4 | 7.1 |
| 4 3 2 | 1.3705 | 68.40 | 2 | 214.3 | 1.8 | 110.1 | 7.2 |
| 4 4 −7 | 1.3663 | 68.64 | 2 | 307.3 | 3.8 | 64.2 | 2.4 |
| 6 2 −3 | 1.3658 | 68.67 | 2 | 308.8 | 3.8 | 64.4 | 2.4 |
| 0 3 6 | 1.3641 | 68.76 | 2 | 122.4 | 0.6 | 101.2 | 6.0 |
| 4 −7 2 | 1.3637 | 68.79 | 2 | 119.8 | 0.6 | 100.8 | 6.0 |
| −4 2 7 | 1.3563 | 69.21 | 2 | 307.8 | 3.7 | 60.6 | 2.1 |
| −6 4 3 | 1.3557 | 69.25 | 2 | 307.1 | 3.7 | 60.3 | 2.1 |

## Limits

As a test, six supercells were drawn from the harmonic phonons' own distribution of displacements, with zero-point motion. This is the rms force that the harmonic constants miss in them, as a share of the whole, at the first of 100, 300 and 600 K where it passes 40%. A large share need not shift an element's mean frequency much.

| T (K) | All atoms of ordering F1-22 | Cl | Br | Sr | Ba |
| --- | --- | --- | --- | --- | --- |
| 600 | 43% | 38% | 43% | 46% | 43% |

| T (K) | All atoms of ordering F1-1 | Cl | Br | Sr | Ba |
| --- | --- | --- | --- | --- | --- |
| 600 | 42% | 39% | 43% | 47% | 36% |

Texture, absorption, anomalous scattering and diffuse scattering are left out. Each ordering is periodic, so lines that come only from its order would be weaker, broader or absent in a disordered sample. In ordering F1-22 43% of the rms force at 600 K isn't harmonic, so its values at that temperature and above are rough. In ordering F1-1 42% of the rms force at 600 K isn't harmonic, so its values at that temperature and above are rough. No separate long-range electric term is added to the phonons, so the splitting of longitudinal from transverse optical modes is missing at Γ and rough near it.
